# Growing a film: the amorphous limit and substrates: In3Ag3N4O16, polymorph S10

The nominal charges in In3Ag3N4O16 are In +3, Ag +1, N +5 and O -2.

Five copies of S1, of 104 atoms each, were melted in the learned potential at 3200 K, which is superheated and no melting point, and held there for 8 ps. Each liquid was relaxed as it stood, and also cooled from 2400 to 640 K at 55 K/ps and then relaxed.

To melt it, the crystal was expanded and heated in steps. The slowest element's mean square displacement in each step, as the median of the five, and then in each held liquid over its second half:
```
1200 K  1.46 Å²
1600 K  1.61 Å²
2000 K  3.07 Å²
2500 K  4.12 Å²
3200 K  13.28 Å²
in the liquids: 10.5 14.6 18.0 21.2 15.0 Å²
```

Energies in meV/atom at 0 K. Strongest Bragg peak (S1 has 0.27; above 0.5 not counted as a glass, a test that a recrystallised sample would pass here). Share of the nominal anions bonded to another one.
```
melt  quench   E - E(S1)  V/V(S1)  Bragg peak  paired anions
   1  at once     +216.3     1.12        0.14           0.22
   2  at once     +221.7     1.11        0.15           0.19
   3  at once     +159.9     1.18        0.12           0.16
   4  at once     +197.6     1.08        0.13           0.19
   5  at once     +226.5     1.22        0.12           0.19
   1  cooled      +182.5     1.24        0.12           0.22
   2  cooled      +154.0     1.13        0.14           0.19
   3  cooled      +160.0     1.19        0.18           0.16
   4  cooled      +168.3     1.16        0.15           0.19
   5  cooled      +160.8     1.23        0.10           0.16
at once: 5 glasses, lowest +159.9, mean +204.4, standard deviation 27.2
cooled: 5 glasses, lowest +154.0, mean +165.1, standard deviation 11.0
```

The samples are small and were cooled in picoseconds, so a real amorphous film would lie lower, and the limit is an upper bound. The standard deviation is between melts, and leaves out the error of the potential. Only lattices were compared, with nothing calculated of the interface or of reactions at it. Matches in large cells often arise by chance. The glasses have more bonds between anions than the crystal, so they aren't quite the same compound in another arrangement.

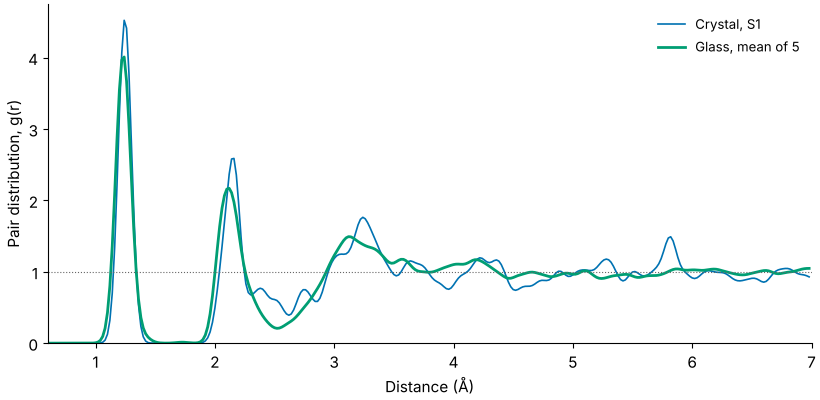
The pair distribution of all atoms in S1 and in the cooled glasses, broadened by 0.05 Å.

Each close polymorph's matches follow. Planes are indexed in the conventional cell on the first line, and a positive strain stretches the film.

```
S10: P1, a b c 3.384 9.406 10.392, angles 93.2 99.3 99.5, from DFT
substrate  face        film plane  cells, film:substrate  area (Å²)  film's strains (%)
MgO        (0 0 1)     (0 0 1)                       2:7       61.3  +0.32 -2.61
Si         (1 1 1)     (0 1 -1)                      2:7       89.5  +1.75 -1.77
GaP        (1 1 1)     (0 1 -1)                      2:7       89.7  +1.84 -1.69
CaF2       (1 1 1)     (0 1 -1)                      2:7       88.8  +1.34 -2.16
Ge         (1 1 1)     (0 1 1)                       2:7       96.9  +2.35 -2.88
GaAs       (1 1 1)     (0 1 1)                       2:7       96.7  +2.26 -2.96
substrates that match: 6 of 29
```

```
S7: P1, a b c 6.793 9.426 10.408, angles 83.7 81.0 78.9, from DFT
substrate  face        film plane  cells, film:substrate  area (Å²)  film's strains (%)
MgO        (0 0 1)     (0 1 1)                      1:10       87.6  +0.09 -2.72
Ge         (1 1 1)     (0 1 -1)                      1:7       96.9  +1.95 -2.71
GaAs       (1 1 1)     (0 1 -1)                      1:7       96.7  +1.87 -2.79
ZnO        (0 0 0 1)   (1 0 1)                      1:12      108.5  +2.92 -2.77
substrates that match: 4 of 29
```

```
S4: P1, a b c 5.967 10.366 11.890, angles 114.7 99.2 91.7, from DFT
substrate  face        film plane  cells, film:substrate  area (Å²)  film's strains (%)
MgO        (1 1 1)     (0 0 1)                       1:8       60.7  +0.60 -2.38
LiF        (0 0 1)     (0 0 1)                      2:15      118.6  -1.23 -2.87
TiO2       (1 1 0)     (0 1 -2)                      1:6      114.8  +2.98 -1.45
substrates that match: 3 of 29
```

```
S5: P1, a b c 6.011 10.357 11.982, angles 65.1 77.9 88.4, from DFT
substrate  face        film plane  cells, film:substrate  area (Å²)  film's strains (%)
MgO        (1 1 1)     (0 0 1)                       1:8       60.7  +0.21 -2.64
SiC        (0 0 0 1)   (0 1 2)                      1:14      114.6  +2.57 -2.10
substrates that match: 2 of 29
```

```
S8: P1, a b c 5.968 10.494 11.292, angles 70.5 83.6 88.9, from DFT
substrate  face        film plane  cells, film:substrate  area (Å²)  film's strains (%)
MgO        (1 1 1)     (0 0 1)                       1:8       60.7  -0.33 -2.72
Au         (1 1 1)     (0 1 -1)                     1:14      102.1  -0.85 -2.78
substrates that match: 2 of 29
```

```
S2: P1, a b c 5.871 10.559 12.417, angles 115.0 99.5 90.9, from DFT
substrate  face        film plane  cells, film:substrate  area (Å²)  film's strains (%)
TiO2       (1 1 0)     (0 1 -2)                      1:6      114.8  +2.06 -0.75
substrates that match: 1 of 29
```

```
S3: P1, a b c 6.022 10.477 11.577, angles 113.6 101.1 91.1, from DFT
substrate  face        film plane  cells, film:substrate  area (Å²)  film's strains (%)
MgO        (1 1 1)     (0 0 1)                       1:8       60.7  -0.95 -2.84
SiC        (0 0 0 1)   (0 0 1)                       1:8       65.5  +2.85 +0.89
substrates that match: 2 of 29
```

```
S6: P1, a b c 5.941 10.542 12.017, angles 113.9 103.2 91.9, from DFT
substrate  face        film plane  cells, film:substrate  area (Å²)  film's strains (%)
MgO        (0 0 1)     (0 1 -1)                      1:8       70.1  -0.09 -1.36
TiO2       (1 1 0)     (0 1 -2)                      1:6      114.8  +1.52 -1.35
MgF2       (1 1 0)     (0 1 -2)                      1:6      118.1  +2.89 +0.21
LiF        (0 0 1)     (0 0 1)                      2:15      118.6  -2.42 -2.90
substrates that match: 4 of 29
```

```
S1: P1, a b c 5.843 10.549 11.777, angles 108.5 92.5 91.2, from DFT
substrate  face        film plane  cells, film:substrate  area (Å²)  film's strains (%)
InP        (0 0 1)     (0 1 0)                       1:4       69.3  +2.62 -1.77
MgO        (0 0 1)     (0 1 1)                      1:12      105.2  +1.52 -2.24
Au         (1 1 1)     (1 0 0)                      1:16      116.6  +1.78 -2.71
substrates that match: 3 of 29
```

```
S23: P1, a b c 6.022 10.311 11.797, angles 67.1 77.7 89.0, from DFT
substrate  face        film plane  cells, film:substrate  area (Å²)  film's strains (%)
MgO        (1 1 1)     (0 0 1)                       1:8       60.7  -0.08 -2.12
Pt         (1 1 1)     (1 0 1)                      1:17      113.6  +1.57 -2.93
substrates that match: 2 of 29
```

Those substrates' conventional cells, in Å, as relaxed in r²SCAN+rVV10:
```
MgO      Fm-3m     4.187 4.187 4.187
Si       Fd-3m     5.434 5.434 5.434
GaP      F-43m     5.439 5.439 5.439
CaF2     Fm-3m     5.413 5.413 5.413
Ge       Fd-3m     5.654 5.654 5.654
GaAs     F-43m     5.649 5.649 5.649
ZnO      P6_3mc    3.231 3.231 5.201
LiF      Fm-3m     3.977 3.977 3.977
TiO2     P4_2/mnm  4.583 4.583 2.951
SiC      P6_3mc    3.074 3.074 10.063
Au       Fm-3m     4.103 4.103 4.103
MgF2     P4_2/mnm  4.595 4.595 3.030
InP      F-43m     5.887 5.887 5.887
Pt       Fm-3m     3.929 3.929 3.929
```
